# Photoelasticity: Ba2AuF7, polymorph S1

The nominal charges in Ba2AuF7 are Ba +2, Au +3 and F -1.

The modes are from r²SCAN+rVV10, and the response to a field from r²SCAN, in our DFT code.

A strain changes the refractive indices. The photoelastic tensor p is the slope of the inverse of ε∞ against the strain.

The relaxed cell was strained in each of the six ways, in both senses, with the atoms held at their fractional places. The stress in GPa, positive in tension, and the forces in eV/Å are from r²SCAN+rVV10 on a mesh of 5×4×3 k-points. ε∞ is from r²SCAN on a mesh of 4×3×2. Shears are engineering strains, and tensors are listed as xx, yy, zz, yz, xz and xy. Our DFT code returned:

```
strain xx +1%
stress 1.0258 0.7222 0.6485 0.0000 0.1827 0.0000
ε∞ 2.599692 2.676614 2.577465 0.000000 0.199004 0.000000
F1 -0.02957 0.00000 -0.01392
F2 0.00000 -0.00817 0.00000
F3 0.03447 0.00000 -0.01136
F4 -0.03447 0.00000 0.01136
F5 0.02957 0.00000 0.01392
F6 -0.04211 -0.06596 -0.05846
F7 0.04211 0.06596 0.05846
F8 -0.04458 0.07191 -0.05540
F9 0.04458 -0.07191 0.05540
F10 0.04211 -0.06595 0.05846
F11 -0.04211 0.06595 -0.05846
F12 0.00000 0.00817 0.00000
F13 -0.04458 -0.07192 -0.05541
F14 0.04458 0.07192 0.05541
Ba1 0.06213 0.00000 -0.01319
Ba2 0.05992 0.00000 0.01645
Ba3 -0.06213 0.00000 0.01319
Ba4 -0.05992 0.00000 -0.01645
Au1 -0.00165 0.00000 -0.00454
Au2 0.00165 0.00000 0.00454

strain xx -1%
stress -1.0868 -0.7751 -0.6906 0.0000 -0.1971 0.0000
ε∞ 2.616556 2.694281 2.596447 0.000000 0.195246 0.000000
F1 0.03737 0.00000 0.01341
F2 0.00000 0.01061 0.00000
F3 -0.04004 0.00000 0.00969
F4 0.04004 0.00000 -0.00969
F5 -0.03737 0.00000 -0.01341
F6 0.04165 0.06690 0.06042
F7 -0.04165 -0.06690 -0.06042
F8 0.04344 -0.07383 0.05633
F9 -0.04344 0.07383 -0.05633
F10 -0.04165 0.06690 -0.06042
F11 0.04165 -0.06690 0.06042
F12 0.00000 -0.01061 0.00000
F13 0.04344 0.07383 0.05632
F14 -0.04344 -0.07383 -0.05632
Ba1 -0.06689 0.00000 0.01195
Ba2 -0.06666 0.00000 -0.01682
Ba3 0.06689 0.00000 -0.01195
Ba4 0.06666 0.00000 0.01682
Au1 0.00073 0.00000 0.00318
Au2 -0.00073 0.00000 -0.00318

strain yy +1%
stress 0.7245 1.5097 0.7021 0.0000 0.3038 0.0000
ε∞ 2.607419 2.689434 2.583097 0.000000 0.201841 0.000000
F1 0.00008 0.00000 -0.00325
F2 0.00000 -0.00036 0.00000
F3 0.00167 0.00000 -0.00322
F4 -0.00167 0.00000 0.00322
F5 -0.00008 0.00000 0.00325
F6 -0.07777 -0.13994 -0.08183
F7 0.07777 0.13994 0.08183
F8 -0.08188 0.14705 -0.08702
F9 0.08188 -0.14705 0.08702
F10 0.07776 -0.13993 0.08183
F11 -0.07776 0.13993 -0.08183
F12 0.00000 0.00036 0.00000
F13 -0.08188 -0.14706 -0.08702
F14 0.08188 0.14706 0.08702
Ba1 0.03657 0.00000 0.00499
Ba2 0.03602 0.00000 0.01157
Ba3 -0.03657 0.00000 -0.00499
Ba4 -0.03602 0.00000 -0.01157
Au1 -0.01225 0.00000 -0.01458
Au2 0.01225 0.00000 0.01458

strain yy -1%
stress -0.7728 -1.6284 -0.7511 0.0000 -0.3469 0.0000
ε∞ 2.609422 2.682277 2.591264 0.000000 0.192726 0.000000
F1 -0.00015 0.00000 0.00032
F2 0.00000 0.00115 0.00000
F3 -0.00075 0.00000 0.00127
F4 0.00075 0.00000 -0.00127
F5 0.00015 0.00000 -0.00032
F6 0.08286 0.14462 0.08709
F7 -0.08286 -0.14462 -0.08709
F8 0.08755 -0.15287 0.09217
F9 -0.08755 0.15287 -0.09217
F10 -0.08288 0.14463 -0.08710
F11 0.08288 -0.14463 0.08710
F12 0.00000 -0.00115 0.00000
F13 0.08754 0.15286 0.09216
F14 -0.08754 -0.15286 -0.09216
Ba1 -0.03893 0.00000 -0.00789
Ba2 -0.03900 0.00000 -0.00997
Ba3 0.03893 0.00000 0.00789
Ba4 0.03900 0.00000 0.00997
Au1 0.01251 0.00000 0.01440
Au2 -0.01251 0.00000 -0.01440

strain zz +1%
stress 0.6491 0.7009 1.0687 0.0000 0.2506 0.0000
ε∞ 2.601159 2.678375 2.579071 0.000000 0.200694 0.000000
F1 -0.01025 0.00000 -0.04457
F2 0.00000 0.00727 0.00000
F3 0.01740 0.00000 -0.03536
F4 -0.01740 0.00000 0.03536
F5 0.01025 0.00000 0.04457
F6 -0.04573 -0.06732 -0.05069
F7 0.04573 0.06732 0.05069
F8 -0.05637 0.06798 -0.05543
F9 0.05637 -0.06798 0.05543
F10 0.04574 -0.06733 0.05070
F11 -0.04574 0.06733 -0.05070
F12 0.00000 -0.00727 0.00000
F13 -0.05637 -0.06797 -0.05543
F14 0.05637 0.06797 0.05543
Ba1 0.02648 0.00000 0.03413
Ba2 0.04250 0.00000 -0.01063
Ba3 -0.02648 0.00000 -0.03413
Ba4 -0.04250 0.00000 0.01063
Au1 -0.00646 0.00000 -0.00777
Au2 0.00646 0.00000 0.00777

strain zz -1%
stress -0.6899 -0.7521 -1.1340 0.0000 -0.2743 0.0000
ε∞ 2.615074 2.692535 2.595043 0.000000 0.193593 0.000000
F1 0.00928 0.00000 0.05073
F2 0.00000 -0.00803 0.00000
F3 -0.01928 0.00000 0.04334
F4 0.01928 0.00000 -0.04334
F5 -0.00928 0.00000 -0.05073
F6 0.04624 0.06900 0.04972
F7 -0.04624 -0.06900 -0.04972
F8 0.05741 -0.07023 0.05424
F9 -0.05741 0.07023 -0.05424
F10 -0.04623 0.06900 -0.04971
F11 0.04623 -0.06900 0.04971
F12 0.00000 0.00803 0.00000
F13 0.05742 0.07024 0.05424
F14 -0.05742 -0.07024 -0.05424
Ba1 -0.02673 0.00000 -0.04259
Ba2 -0.04729 0.00000 0.01551
Ba3 0.02673 0.00000 0.04259
Ba4 0.04729 0.00000 -0.01551
Au1 0.00585 0.00000 0.00713
Au2 -0.00585 0.00000 -0.00713

strain yz +2%
stress -0.0392 -0.0490 -0.0335 1.2329 -0.0282 0.6863
ε∞ 2.608491 2.685776 2.587279 0.002996 0.197393 0.009564
F1 0.00065 0.00425 -0.00096
F2 0.03200 -0.00055 0.01177
F3 -0.00039 0.00520 -0.00072
F4 0.00039 -0.00520 0.00072
F5 -0.00065 -0.00425 0.00096
F6 -0.14108 -0.16893 -0.13062
F7 0.14108 0.16893 0.13062
F8 0.15494 -0.19692 0.14506
F9 -0.15494 0.19692 -0.14506
F10 -0.15323 0.18390 -0.13937
F11 0.15323 -0.18390 0.13937
F12 -0.03200 0.00055 -0.01177
F13 -0.14262 -0.18081 -0.13712
F14 0.14262 0.18081 0.13712
Ba1 -0.00008 -0.00954 0.00338
Ba2 -0.00032 0.03783 -0.00311
Ba3 0.00008 0.00954 -0.00338
Ba4 0.00032 -0.03783 0.00311
Au1 0.00002 -0.03161 -0.00051
Au2 -0.00002 0.03161 0.00051

strain yz -2%
stress -0.0392 -0.0490 -0.0335 -1.2329 -0.0282 -0.6863
ε∞ 2.608413 2.685703 2.587350 -0.002781 0.197307 -0.007318
F1 0.00066 -0.00425 -0.00096
F2 -0.03199 -0.00056 -0.01177
F3 -0.00040 -0.00519 -0.00072
F4 0.00040 0.00519 0.00072
F5 -0.00066 0.00425 0.00096
F6 0.15323 0.18391 0.13936
F7 -0.15323 -0.18391 -0.13936
F8 -0.14263 0.18082 -0.13712
F9 0.14263 -0.18082 0.13712
F10 0.14109 -0.16893 0.13063
F11 -0.14109 0.16893 -0.13063
F12 0.03199 0.00056 0.01177
F13 0.15494 0.19692 0.14506
F14 -0.15494 -0.19692 -0.14506
Ba1 -0.00008 0.00954 0.00338
Ba2 -0.00032 -0.03782 -0.00311
Ba3 0.00008 -0.00954 -0.00338
Ba4 0.00032 0.03782 0.00311
Au1 0.00002 0.03161 -0.00051
Au2 -0.00002 -0.03161 0.00051

strain xz +2%
stress 0.3452 0.6075 0.4924 0.0000 1.0399 0.0000
ε∞ 2.624285 2.704396 2.600873 0.000000 0.200484 0.000000
F1 -0.01189 0.00000 -0.01952
F2 0.00000 0.04608 0.00000
F3 -0.01077 0.00000 0.03640
F4 0.01077 0.00000 -0.03640
F5 0.01189 0.00000 0.01952
F6 -0.11879 -0.13972 -0.09323
F7 0.11879 0.13972 0.09323
F8 -0.11307 0.13993 -0.10988
F9 0.11307 -0.13993 0.10988
F10 0.11879 -0.13973 0.09324
F11 -0.11879 0.13973 -0.09324
F12 0.00000 -0.04608 0.00000
F13 -0.11307 -0.13992 -0.10988
F14 0.11307 0.13992 0.10988
Ba1 -0.02157 0.00000 0.01423
Ba2 0.01597 0.00000 0.05267
Ba3 0.02157 0.00000 -0.01423
Ba4 -0.01597 0.00000 -0.05267
Au1 -0.00782 0.00000 -0.01472
Au2 0.00782 0.00000 0.01472

strain xz -2%
stress -0.4140 -0.6935 -0.5579 0.0000 -1.0758 0.0000
ε∞ 2.593299 2.667890 2.574297 0.000000 0.193789 0.000000
F1 0.01386 0.00000 0.02113
F2 0.00000 -0.04498 0.00000
F3 0.00755 0.00000 -0.03702
F4 -0.00755 0.00000 0.03702
F5 -0.01386 0.00000 -0.02113
F6 0.12290 0.14970 0.09837
F7 -0.12290 -0.14970 -0.09837
F8 0.11765 -0.14989 0.11318
F9 -0.11765 0.14989 -0.11318
F10 -0.12290 0.14970 -0.09836
F11 0.12290 -0.14970 0.09836
F12 0.00000 0.04498 0.00000
F13 0.11765 0.14990 0.11318
F14 -0.11765 -0.14990 -0.11318
Ba1 0.01672 0.00000 -0.00742
Ba2 -0.01441 0.00000 -0.05375
Ba3 -0.01672 0.00000 0.00742
Ba4 0.01441 0.00000 0.05375
Au1 0.00697 0.00000 0.01266
Au2 -0.00697 0.00000 -0.01266

strain xy +2%
stress -0.0357 -0.0481 -0.0401 0.6864 -0.0252 1.3412
ε∞ 2.608631 2.685931 2.587447 0.009409 0.197281 0.006933
F1 -0.00019 0.00476 -0.00035
F2 -0.01198 0.00147 0.03567
F3 -0.00004 0.00176 -0.00001
F4 0.00004 -0.00176 0.00001
F5 0.00019 -0.00476 0.00035
F6 -0.13216 -0.16651 -0.14556
F7 0.13216 0.16651 0.14556
F8 0.15621 -0.18661 0.15985
F9 -0.15621 0.18661 -0.15985
F10 -0.14011 0.18158 -0.16081
F11 0.14011 -0.18158 0.16081
F12 0.01198 -0.00147 -0.03567
F13 -0.14978 -0.17038 -0.14544
F14 0.14978 0.17038 0.14544
Ba1 -0.00053 0.05266 0.00193
Ba2 0.00163 0.04215 -0.00341
Ba3 0.00053 -0.05266 -0.00193
Ba4 -0.00163 -0.04215 0.00341
Au1 -0.00006 -0.02269 -0.00051
Au2 0.00006 0.02269 0.00051

strain xy -2%
stress -0.0356 -0.0481 -0.0401 -0.6864 -0.0252 -1.3412
ε∞ 2.608554 2.685840 2.587435 -0.009101 0.197302 -0.004781
F1 -0.00018 -0.00476 -0.00035
F2 0.01198 0.00147 -0.03566
F3 -0.00004 -0.00176 -0.00002
F4 0.00004 0.00176 0.00002
F5 0.00018 0.00476 0.00035
F6 0.14011 0.18158 0.16081
F7 -0.14011 -0.18158 -0.16081
F8 -0.14978 0.17038 -0.14544
F9 0.14978 -0.17038 0.14544
F10 0.13217 -0.16652 0.14557
F11 -0.13217 0.16652 -0.14557
F12 -0.01198 -0.00147 0.03566
F13 0.15621 0.18661 0.15985
F14 -0.15621 -0.18661 -0.15985
Ba1 -0.00053 -0.05266 0.00193
Ba2 0.00163 -0.04215 -0.00341
Ba3 0.00053 0.05266 -0.00193
Ba4 -0.00163 0.04215 0.00341
Au1 -0.00006 0.02269 -0.00051
Au2 0.00006 -0.02269 0.00051
```

For the strain xx, ε∞ xx has the slope (2.599692 − 2.616556)/0.02 = -0.8432. The slope of the inverse is −ε∞⁻¹ (slope) ε∞⁻¹. Here and for the indices, ε∞ is the unstrained one of the permittivity's run, from a mesh of 4×3×2, whose xx, yy, zz, yz, xz and xy are 2.6109, 2.6870, 2.5876, 0.0000, 0.1973, 0.0000. With the light's pairs xx, yy, zz, yz, xz and xy as rows and the strains as columns, and averaged over the symmetry, p with the atoms held is:

```
 0.130   0.026   0.112   0.000  -0.112   0.000
 0.122  -0.050   0.098   0.000  -0.126   0.000
 0.148   0.072   0.129   0.000  -0.097   0.000
 0.000   0.000   0.000  -0.016   0.000  -0.064
-0.049  -0.074  -0.070   0.000  -0.009   0.000
 0.000   0.000   0.000  -0.059   0.000  -0.037
```

The strain's forces shift the atoms by the inverse of the force constants times those forces, and the Raman tensors turn the shifts into a further change of ε∞, 4π/V times their product. That adds:

```
0.049  0.147  0.110  0.000  0.118  0.000
0.171  0.279  0.166  0.000  0.120  0.000
0.185  0.192  0.117  0.000  0.080  0.000
0.000  0.000  0.000  0.045  0.000  0.076
0.047  0.057  0.067  0.000  0.049  0.000
0.000  0.000  0.000  0.059  0.000  0.021
```

So the whole tensor is:

```
 0.179   0.172   0.222   0.000   0.006   0.000
 0.294   0.230   0.265   0.000  -0.007   0.000
 0.333   0.264   0.247   0.000  -0.017   0.000
 0.000   0.000   0.000   0.028   0.000   0.013
-0.001  -0.018  -0.004   0.000   0.041   0.000
 0.000   0.000   0.000   0.000   0.000  -0.016
```

The strain xx was repeated from a mesh of 5×4×3, which returned these values of ε∞ for its two senses:

```
2.602105 2.677951 2.578109 0.000000 0.198851 0.000000
2.619060 2.695613 2.597087 0.000000 0.195104 0.000000
```

Its largest entry is p₃₁ = 0.333. The entries with the atoms held miss the crystal's symmetry by up to 0.0003, the tests of the frequencies move the ions' part by up to 0.0024, and the Raman tensors' error by up to 0.0028. That repeat moves its column by up to 0.0007. In quadrature, and rounded up, that is ±0.004. The cutoff and the size of the strains weren't tested.

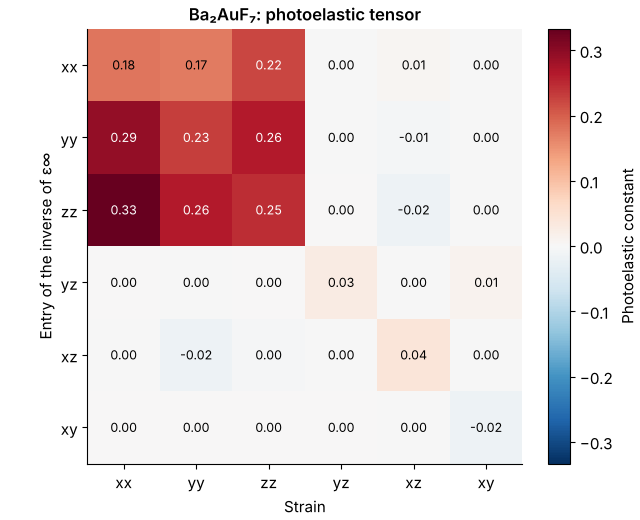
The photoelastic constants of polymorph S1 of Ba2AuF7, with the atoms free: the change of each entry of the inverse of ε∞ for each strain.

The same stresses and forces give the elastic constants in GPa, with the atoms free:

```
62.7  32.7  37.7   0.0   4.1   0.0
32.7  87.0  35.7   0.0  -0.4   0.0
37.7  35.7  76.7   0.0   8.4   0.0
 0.0   0.0   0.0  24.1   0.0  -4.7
 4.1  -0.4   8.4   0.0  28.4   0.0
 0.0   0.0   0.0  -4.7   0.0  17.4
```

Their inverse gives the strains for a pressure of 1 GPa as -0.9683, -0.5315, -0.6154, 0.0000, 0.3140, 0.0000%. Through p, ε∞ then changes by 0.02720, 0.04125 and 0.04143 along x, y and z, and over 2n that is 0.00842, 0.01258 and 0.01288 in the index for each GPa.

Sound bends light in proportion to n⁶p²/ρv³. The density ρ is 6201 kg/m³, and the speed v of a compression along each axis, taken as √(C/ρ) with that axis's own constant, is 3179, 3745 and 3516 m/s. With the light's polarisation as rows and the sound's direction as columns, the figures in 10⁻¹⁵ s³/kg are:

```
2.87  1.62  3.24
8.39  3.15  5.04
9.66  3.71  3.91
```

That leaves out the coupling to shear waves along an axis of low symmetry.

The error bars are numerical, and rounded up. They leave out the functional's own error, which is usually the larger, and all effects of temperature.

```
Our DFT code, r²SCAN+rVV10, the stress and forces of a strained cell: 20 atoms (C2/m at rest), 5×4×3 k-points, 500 eV, 23 s (median of 6 runs) on 16 CPU threads (Intel(R) Xeon(R) Processor @ 2.30GHz)
Our DFT code, r²SCAN, ε∞ of a strained cell: 20 atoms (C2/m at rest), 4×3×2 k-points, 500 eV, 90 s (median of 4 runs) on 16 CPU threads (Intel(R) Xeon(R) Processor)
Our DFT code, r²SCAN+rVV10, the stress and forces of a strained cell: 20 atoms (C2/m at rest), 5×4×3 k-points, 500 eV, 41 s (median of 6 runs) on 16 CPU threads (Intel(R) Xeon(R) Processor @ 2.50GHz)
Our DFT code, r²SCAN, ε∞ of a strained cell: 20 atoms (C2/m at rest), 4×3×2 k-points, 500 eV, 104 s (median of 8 runs) on 16 CPU threads (Intel(R) Xeon(R) Processor @ 2.30GHz)
Our DFT code, r²SCAN, ε∞ of a strained cell, from a finer mesh: 20 atoms (C2/m at rest), 5×4×3 k-points, 500 eV, 3.2 min (median of 2 runs) on 16 CPU threads (Intel(R) Xeon(R) Processor @ 2.30GHz)
```
